# Phonon polaritons: Ca5Mg4H14S2, polymorph F1

The nominal charges in Ca5Mg4H14S2 are Ca +2, Mg +2, H -1 and S -2.

The state of this polymorph that was run is F1-1.

The modes are from r²SCAN+rVV10, and the response to a field from r²SCAN, in our DFT code.

Light and a polar vibration of the same frequency mix into a phonon polariton. Its wave vector is k = 2πν√ε(ν), where ε(ν) is ε∞ plus each mode's S/(ν₀² − ν²). The strengths S follow from the Born charges and the modes, and are printed in the log of the infrared spectrum.

With ε∞ of 4.324, 4.429 and 4.267 along x, y and z, and without damping, these give the following. A dash marks a negative permittivity, at which no wave travels. Only the diagonal is used, which is approximate in a crystal of this low symmetry.

| cm⁻¹ | ε xx | ε yy | ε zz | k/2π along x, y, z's fields (cm⁻¹) |
| --- | --- | --- | --- | --- |
| 25.4 | 12.58 | 15.55 | 14.36 | 90 100 96 |
| 50.4 | 12.99 | 16.30 | 15.29 | 182 203 197 |
| 75.4 | 13.09 | 14.55 | 16.48 | 273 288 306 |
| 100.4 | 21.58 | 42.86 | 36.76 | 466 657 609 |
| 125.4 | 1.39 | 18.49 | 8.10 | 148 539 357 |
| 150.4 | 11.68 | 4.95 | 7.17 | 514 335 403 |
| 175.4 | 0.94 | -13.25 | -3.70 | 170 – – |
| 200.4 | 14.11 | 33.79 | -6.31 | 753 1165 – |
| 225.4 | -131.86 | 17.67 | -45.86 | – 947 – |
| 250.4 | 18.02 | -4.40 | -2.44 | 1063 – – |
| 275.4 | -156.77 | 6.54 | -0.49 | – 704 – |
| 300.4 | 0.19 | 10.64 | 2.08 | 131 980 434 |
| 325.4 | 5.10 | -14.77 | -4.63 | 735 – – |
| 350.4 | 7.10 | 7.72 | 6.04 | 933 974 861 |
| 375.4 | 8.39 | 10.48 | 7.03 | 1087 1215 996 |
| 400.4 | 9.64 | 15.33 | 8.21 | 1243 1568 1148 |
| 425.4 | 10.90 | 17.12 | 9.48 | 1404 1760 1310 |
| 450.4 | 12.54 | -3.05 | 6.24 | 1595 – 1125 |
| 475.4 | 0.30 | 7.96 | 8.99 | 258 1342 1425 |
| 500.4 | 13.16 | 14.17 | 13.41 | 1815 1884 1832 |
| 525.4 | 21.77 | 19.88 | -1.38 | 2451 2342 – |
| 550.4 | 18.22 | -0.48 | 7.19 | 2349 – 1476 |
| 575.4 | -1.44 | 2.78 | 6.64 | – 960 1483 |
| 600.4 | 6.94 | 10.00 | 11.42 | 1582 1898 2029 |
| 625.4 | 10.79 | 16.38 | 15.40 | 2054 2531 2454 |
| 650.4 | 15.74 | -5.53 | -11.58 | 2580 – – |
| 675.4 | 28.60 | 122.21 | 22.44 | 3612 7466 3200 |
| 700.4 | -78.06 | 15.95 | 6.46 | – 2797 1780 |
| 725.4 | 15.82 | 61.32 | 2.11 | 2886 5681 1053 |
| 750.4 | -9.87 | -16.64 | 4.32 | – – 1559 |
| 775.4 | -14.66 | -3.14 | 14.97 | – – 3000 |
| 800.4 | 9.85 | -5.71 | 8.76 | 2512 – 2369 |
| 825.4 | -10.51 | 34.74 | -7.24 | – 4865 – |
| 850.4 | -3.55 | -6.68 | 54.28 | – – 6265 |
| 875.4 | 97.43 | 4.48 | 27.59 | 8641 1852 4598 |
| 900.4 | -3.91 | 14.86 | -21.24 | – 3471 – |
| 925.4 | 2.93 | -0.27 | -4.98 | 1585 – – |
| 950.4 | -1.73 | 0.64 | 10.92 | – 759 3140 |
| 975.4 | -0.11 | -1.33 | -0.70 | – – – |
| 1000.4 | 3.46 | 3.32 | 21.80 | 1860 1823 4671 |
| 1025.4 | -1.06 | 3.51 | 1.97 | – 1920 1439 |
| 1050.4 | 0.31 | 4.10 | 3.56 | 590 2127 1983 |
| 1075.4 | -0.88 | -16.81 | -4.30 | – – – |
| 1100.4 | -34.75 | -10.91 | -0.68 | – – – |
| 1125.4 | 0.32 | 0.48 | 2.18 | 633 778 1660 |
| 1150.4 | 1.85 | 1.38 | -0.61 | 1565 1350 – |
| 1175.4 | 16.65 | 42.41 | 13.19 | 4796 7655 4268 |
| 1200.4 | 1.10 | 5.19 | 21.75 | 1260 2736 5598 |
| 1225.4 | 1.51 | 5.16 | 0.88 | 1507 2783 1149 |
| 1250.4 | 1.86 | 6.59 | 7.52 | 1706 3210 3429 |
| 1275.4 | 2.08 | 1.17 | 1.57 | 1840 1379 1599 |
| 1300.4 | 2.28 | 2.05 | -1.21 | 1964 1864 – |
| 1325.4 | 2.44 | -0.91 | -0.28 | 2072 – – |
| 1350.4 | 2.61 | 1.79 | 1.04 | 2182 1805 1375 |
| 1375.4 | 2.77 | 2.15 | 1.51 | 2287 2015 1689 |
| 1400.4 | 2.94 | 2.37 | 1.84 | 2399 2155 1902 |
| 1425.4 | 3.19 | 2.55 | 2.13 | 2548 2278 2081 |
| 1450.4 | 2.08 | 2.48 | 2.33 | 2094 2285 2216 |
| 1475.4 | 3.51 | 2.87 | 3.00 | 2766 2498 2556 |
| 1500.4 | 3.14 | 2.65 | 2.07 | 2657 2444 2157 |
| 1525.4 | 1.88 | 2.79 | 1.86 | 2091 2549 2083 |
| 1550.4 | 2.77 | 2.92 | 2.38 | 2582 2650 2393 |
| 1575.4 | 3.02 | 3.01 | 2.56 | 2737 2732 2523 |
| 1600.4 | 3.21 | 3.08 | 2.69 | 2866 2808 2624 |
| 1625.4 | 3.46 | 3.14 | 2.79 | 3023 2881 2714 |
| 1650.4 | 4.63 | 3.20 | 2.88 | 3551 2951 2799 |
| 1675.4 | 2.37 | 3.25 | 2.94 | 2580 3020 2873 |
| 1700.4 | 2.93 | 3.30 | 3.01 | 2909 3088 2949 |
| 1725.4 | 3.10 | 3.34 | 3.07 | 3036 3154 3022 |
| 1750.4 | 3.19 | 3.38 | 3.12 | 3128 3220 3093 |
| 1775.4 | 3.26 | 3.42 | 3.17 | 3207 3285 3161 |
| 1800.4 | 3.32 | 3.46 | 3.22 | 3280 3348 3229 |
| 1825.4 | 3.37 | 3.49 | 3.26 | 3350 3412 3295 |
| 1850.4 | 3.41 | 3.52 | 3.30 | 3417 3474 3360 |
| 1875.4 | 3.45 | 3.56 | 3.33 | 3482 3536 3424 |
| 1900.4 | 3.48 | 3.58 | 3.37 | 3546 3598 3488 |
| 1925.4 | 3.51 | 3.61 | 3.40 | 3608 3659 3550 |
| 1950.4 | 3.54 | 3.64 | 3.43 | 3670 3719 3612 |
| 1975.4 | 3.57 | 3.66 | 3.46 | 3731 3780 3674 |
| 2000.4 | 3.59 | 3.68 | 3.49 | 3792 3839 3735 |
| 2025.4 | 3.62 | 3.71 | 3.51 | 3851 3899 3795 |
| 2050.4 | 3.64 | 3.73 | 3.53 | 3911 3958 3855 |
| 2075.4 | 3.66 | 3.75 | 3.56 | 3970 4017 3914 |

Where some of the whole tensor's principal values are negative and others positive the crystal is hyperbolic, and guides light on cones. These are the ranges over which the number of negative values stays the same, leaving out those narrower than 3 cm⁻¹:

| From (cm⁻¹) | To (cm⁻¹) | Signs |
| --- | --- | --- |
| 108 | 112 | one principal value negative |
| 147 | 151 | one principal value negative |
| 180 | 184 | one principal value negative |
| 196 | 201 | one principal value negative |
| 210 | 215 | one principal value negative |
| 227 | 231 | one principal value negative |
| 234 | 239 | one principal value negative |
| 240 | 243 | one principal value negative |
| 248 | 254 | one principal value negative |
| 271 | 274 | one principal value negative |
| 275 | 281 | one principal value negative |
| 284 | 290 | one principal value negative |
| 293 | 297 | one principal value negative |
| 319 | 324 | one principal value negative |
| 440 | 457 | one principal value negative |
| 471 | 476 | one principal value negative |
| 518 | 531 | one principal value negative |
| 538 | 559 | one principal value negative |
| 559 | 569 | two negative |
| 569 | 580 | one principal value negative |
| 644 | 670 | one principal value negative |
| 676 | 680 | one principal value negative |
| 682 | 687 | one principal value negative |
| 697 | 710 | one principal value negative |
| 710 | 714 | two negative |
| 715 | 719 | one principal value negative |
| 730 | 736 | one principal value negative |
| 740 | 753 | two negative |
| 753 | 763 | one principal value negative |
| 763 | 776 | two negative |
| 776 | 789 | two negative |
| 789 | 797 | one principal value negative |
| 803 | 808 | one principal value negative |
| 808 | 814 | one principal value negative |
| 818 | 822 | one principal value negative |
| 822 | 828 | two negative |
| 829 | 841 | two negative |
| 848 | 852 | two negative |
| 852 | 856 | all three negative |
| 856 | 861 | two negative |
| 862 | 865 | one principal value negative |
| 867 | 873 | one principal value negative |
| 876 | 880 | one principal value negative |
| 880 | 885 | two negative |
| 887 | 895 | two negative |
| 895 | 899 | one principal value negative |
| 899 | 902 | two negative |
| 904 | 908 | two negative |
| 911 | 915 | two negative |
| 916 | 919 | two negative |
| 921 | 926 | two negative |
| 926 | 932 | one principal value negative |
| 939 | 944 | all three negative |
| 945 | 952 | two negative |
| 956 | 965 | two negative |
| 970 | 974 | two negative |
| 974 | 988 | one principal value negative |
| 989 | 994 | one principal value negative |
| 1014 | 1020 | two negative |
| 1023 | 1030 | one principal value negative |
| 1035 | 1039 | one principal value negative |
| 1048 | 1051 | one principal value negative |
| 1058 | 1065 | one principal value negative |
| 1065 | 1070 | two negative |
| 1071 | 1075 | one principal value negative |
| 1075 | 1079 | two negative |
| 1080 | 1086 | two negative |
| 1093 | 1099 | two negative |
| 1100 | 1121 | two negative |
| 1121 | 1127 | one principal value negative |
| 1156 | 1160 | one principal value negative |
| 1160 | 1164 | two negative |
| 1185 | 1191 | one principal value negative |
| 1205 | 1212 | one principal value negative |
| 1214 | 1227 | one principal value negative |
| 1228 | 1242 | one principal value negative |
| 1253 | 1259 | one principal value negative |
| 1262 | 1272 | one principal value negative |
| 1287 | 1306 | one principal value negative |
| 1310 | 1314 | one principal value negative |
| 1322 | 1333 | one principal value negative |
| 1488 | 1494 | one principal value negative |
| 1516 | 1521 | one principal value negative |
| 1659 | 1663 | one principal value negative |

A flat face binds a surface polariton near where ε rises through −1, and a small sphere resonates where it rises through −2. Taking each axis as if it were isotropic, and leaving out crossings that lie within 1 cm⁻¹ of a mode with strength along that axis:

| Axis | ε = −1 (cm⁻¹) | ε = −2 (cm⁻¹) |
| --- | --- | --- |
| x | 123, 125, 131, 161, 269, 285, 294, 299, 475, 543, 576, 716, 731, 753, 792, 807, 813, 845, 858, 894, 916, 951, 965, 971, 991, 1007, 1026, 1032, 1049, 1081, 1090, 1095, 1162, 1188, 1447, 1490, 1518, 1663 | 123, 125, 131, 161, 269, 285, 293, 475, 543, 575, 716, 731, 753, 791, 807, 812, 856, 892, 914, 950, 961, 970, 991, 1006, 1023, 1081, 1089, 1095, 1108, 1162, 1187, 1489, 1518, 1662 |
| y | 114, 150, 182, 189, 213, 216, 220, 229, 238, 242, 252, 323, 327, 412, 452, 519, 550, 568, 652, 682, 697, 715, 736, 783, 801, 805, 841, 864, 869, 882, 891, 909, 925, 938, 949, 964, 977, 1007, 1058, 1070, 1077, 1086, 1090, 1097, 1108, 1208, 1231, 1258, 1264, 1325 | 114, 182, 189, 213, 216, 220, 229, 238, 241, 251, 323, 326, 412, 451, 519, 550, 567, 652, 697, 714, 736, 780, 804, 841, 862, 868, 882, 890, 908, 923, 938, 948, 961, 973, 1006, 1058, 1069, 1077, 1085, 1089, 1096, 1104, 1207, 1231, 1257, 1263, 1324 |
| z | 115, 123, 131, 182, 210, 219, 229, 251, 259, 266, 273, 292, 299, 443, 526, 540, 562, 657, 685, 735, 739, 742, 826, 833, 859, 885, 890, 901, 908, 912, 919, 927, 945, 962, 975, 1006, 1019, 1022, 1035, 1049, 1063, 1079, 1083, 1090, 1098, 1147, 1150, 1158, 1222, 1233, 1258, 1267, 1301, 1311, 1324, 1490, 1517 | 115, 123, 182, 210, 228, 250, 259, 266, 273, 292, 443, 525, 540, 562, 656, 684, 734, 741, 826, 832, 858, 885, 890, 901, 908, 912, 919, 927, 945, 961, 973, 1006, 1018, 1032, 1049, 1063, 1078, 1081, 1090, 1096, 1147, 1150, 1158, 1220, 1231, 1257, 1265, 1297, 1323, 1490, 1517 |

With a break of under 0.5 cm⁻¹ taken as none, the widest band in which ε is under −1 is 762.9–791.9 cm⁻¹ along x, 737.8–762.2 cm⁻¹ along y and 1204.4–1222.4 cm⁻¹ along z. Such a band can end within 1 cm⁻¹ of a mode, and so at a crossing that the table leaves out.

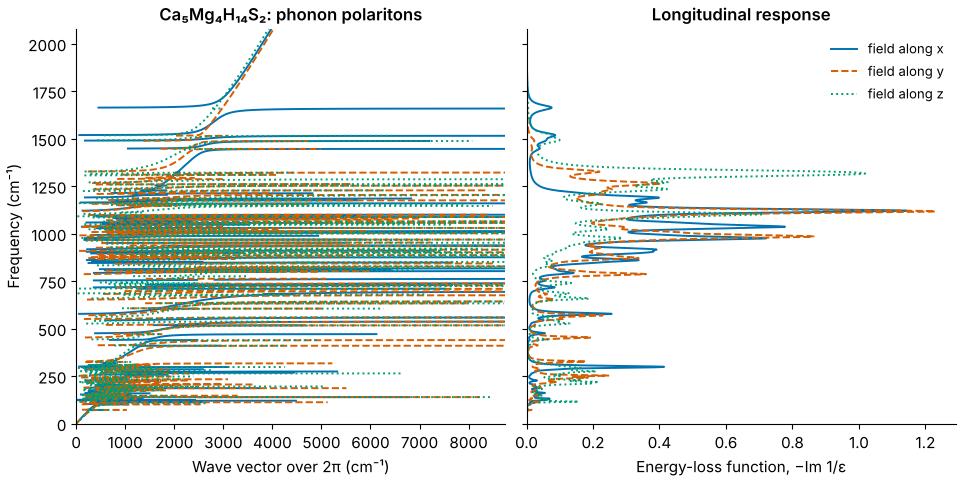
Left: the dispersion of light in polymorph F1 of Ca5Mg4H14S2, without damping, for a field along each Cartesian axis. No wave travels where a curve is missing. Right: the energy-loss function with the assumed widths, which peaks at the longitudinal frequencies.

The widest ranges over which it is hyperbolic without a break, on a grid with steps of 0.35 cm⁻¹, are 1054–1127, 538–580 and 738–776 cm⁻¹.
